# Raman spectrum: SbWS4F, polymorph S2

The nominal charges in SbWS4F are Sb +3, W +6, S -2 and F -1.

## The Raman tensors

A vibration scatters light if it changes the polarisability. The modes are from r²SCAN+rVV10. Third-order perturbation theory in r²SCAN, in our DFT code, gives how a shift of each atom changes the cell's polarisability. It bounds its own error by the change between its k-meshes and by a sum rule.

It returned these slopes of the polarisability in Å², for a shift of each atom along each axis, and 10.8 Å² as the bound on any one's error. They were then made to sum to zero over the atoms, and averaged over the symmetry.

| Atom | Shift | xx | yy | zz | yz | xz | xy |
| --- | --- | --- | --- | --- | --- | --- | --- |
| F1 | x | 5.4701 | 3.3778 | 5.3220 | -0.8602 | -4.0943 | -0.1925 |
| F1 | y | 0.4344 | -1.0954 | 2.2622 | -1.4649 | -1.9197 | 2.5685 |
| F1 | z | -8.4945 | -3.4082 | -9.7842 | 0.9310 | 3.4606 | -0.8478 |
| F2 | x | -2.6391 | -0.5222 | -0.2779 | 0.4861 | -1.5243 | 1.6739 |
| F2 | y | 5.6822 | 6.5761 | 6.3234 | -0.8109 | 1.3495 | 0.6994 |
| F2 | z | -0.2506 | 0.0533 | -0.8892 | 3.3311 | -0.9263 | -0.7504 |
| F3 | x | -5.6381 | -3.0363 | -5.6421 | 1.3426 | -4.2635 | -0.9771 |
| F3 | y | 2.2259 | -0.4277 | 4.7514 | -2.6893 | 3.4771 | -1.9795 |
| F3 | z | -8.1153 | -2.5108 | -10.1307 | 0.9356 | -5.5281 | -0.2144 |
| F4 | x | -5.2964 | -3.2112 | -5.1600 | 1.0174 | 4.0832 | 0.1378 |
| F4 | y | -0.4806 | 1.0546 | -2.3138 | 1.5276 | 1.9470 | -2.5903 |
| F4 | z | 8.2039 | 3.1050 | 9.5079 | -1.0625 | -3.3830 | 0.9051 |
| F5 | x | 2.5856 | 0.4824 | 0.2447 | -0.5237 | 1.5299 | -1.6782 |
| F5 | y | -5.8189 | -6.7082 | -6.3727 | 0.7511 | -1.3039 | -0.6686 |
| F5 | z | 0.1782 | -0.2029 | 0.7703 | -3.4041 | 1.0291 | 0.7470 |
| F6 | x | 5.4002 | 2.9203 | 5.5379 | -1.5581 | 4.3821 | 0.9495 |
| F6 | y | -2.2203 | 0.4090 | -4.9006 | 2.8062 | -3.5985 | 2.0041 |
| F6 | z | 7.7566 | 2.2708 | 9.9108 | -1.1209 | 5.6903 | 0.1945 |
| S1 | x | 22.1244 | 2.2851 | 4.6216 | -3.8255 | 3.2773 | 1.8096 |
| S1 | y | -3.2070 | -1.3832 | 2.1903 | 0.9513 | -0.8045 | 2.8642 |
| S1 | z | 4.6201 | 7.5080 | 6.5892 | 3.6168 | 2.5533 | -3.0943 |
| S2 | x | -101.7625 | -0.9010 | -0.9310 | -0.1475 | 2.8495 | 9.5788 |
| S2 | y | 9.8275 | 4.0639 | 5.8994 | -5.4267 | 1.2811 | -1.0015 |
| S2 | z | -17.8604 | -7.2552 | -25.7947 | 4.3290 | 1.1420 | 3.8337 |
| S3 | x | -6.2066 | -1.6335 | 2.0839 | 2.3218 | -3.7419 | 1.4194 |
| S3 | y | -4.4914 | -1.0334 | -8.4259 | -9.5195 | 2.8162 | -4.3891 |
| S3 | z | -6.5009 | -14.2348 | -27.4976 | -8.3957 | 0.3296 | 3.6279 |
| S4 | x | -18.7582 | 0.8538 | -4.3373 | 2.3236 | 0.1648 | -1.3851 |
| S4 | y | 1.7805 | 7.6116 | -0.9541 | -1.2276 | 4.0023 | -6.1010 |
| S4 | z | -1.3948 | -14.0572 | 6.7978 | 1.1166 | -3.1549 | 3.3595 |
| S5 | x | -133.6277 | -10.2957 | -0.0875 | -0.5409 | -0.9715 | -9.3322 |
| S5 | y | -6.8728 | 4.3656 | -6.1189 | 3.5590 | -0.9464 | -5.6076 |
| S5 | z | 17.5818 | 5.0682 | 14.2201 | -4.4051 | -0.3985 | -0.9517 |
| S6 | x | 132.7327 | 10.5135 | 0.1679 | 0.8069 | 0.8298 | 9.2081 |
| S6 | y | 6.5349 | -4.5393 | 6.3075 | -3.5108 | 1.3377 | 5.6700 |
| S6 | z | -16.6756 | -4.6778 | -13.8221 | 4.8697 | -0.0978 | 1.0004 |
| S7 | x | 6.1920 | 1.8465 | -2.3031 | -2.0458 | 3.4535 | -1.5710 |
| S7 | y | 4.1436 | -0.2707 | 8.0179 | 8.0434 | -2.6413 | 4.6948 |
| S7 | z | 5.9554 | 12.5252 | 27.8664 | 7.7225 | -0.5891 | -3.7564 |
| S8 | x | 3.1215 | 5.7236 | 0.4411 | -2.7840 | 11.2428 | 1.2021 |
| S8 | y | 10.2739 | 15.2321 | 9.2776 | 2.9493 | 3.7197 | -2.8288 |
| S8 | z | 9.5120 | -1.5456 | 8.4774 | 4.4298 | -0.1265 | 1.4886 |
| S9 | x | -10.5003 | 9.8107 | 4.8379 | 0.4603 | -1.1370 | 0.0418 |
| S9 | y | 0.1223 | -1.0068 | 2.1267 | 1.3342 | 0.2965 | 9.7040 |
| S9 | z | -8.0237 | -7.0460 | -16.7347 | 2.8094 | 2.5172 | 0.1038 |
| S10 | x | -12.6757 | 8.9290 | -1.8192 | -1.7942 | -0.3990 | 0.0457 |
| S10 | y | -0.5872 | 0.6544 | -0.9107 | -0.0801 | -1.0291 | 10.5098 |
| S10 | z | -7.7714 | -6.6966 | -16.0860 | -2.4620 | -1.0663 | -1.2241 |
| S11 | x | -12.4655 | 9.3272 | 2.9008 | -0.7144 | 0.8296 | -0.0634 |
| S11 | y | -0.1758 | 0.1601 | -1.1525 | -0.6819 | -0.9044 | 9.8633 |
| S11 | z | 7.1965 | 7.0542 | 12.2470 | 0.2844 | 3.3955 | -0.5898 |
| S12 | x | -10.7856 | 10.5156 | 1.8227 | 2.1810 | -0.0629 | 0.4765 |
| S12 | y | 0.3592 | 0.0974 | 1.1233 | 0.0439 | 1.3620 | 10.5189 |
| S12 | z | 7.2842 | 7.2495 | 16.3549 | 1.5606 | 0.8501 | 1.3533 |
| S13 | x | -12.0985 | 9.7388 | -1.3743 | -1.4231 | -1.5721 | 0.0227 |
| S13 | y | 0.4919 | 0.6889 | 0.1182 | 1.6611 | -0.8213 | 10.3550 |
| S13 | z | -9.2416 | -5.9074 | -13.6649 | -0.9190 | -0.4201 | -1.0829 |
| S14 | x | -11.7613 | 10.2945 | 1.4454 | 1.3462 | 2.0457 | 0.6327 |
| S14 | y | 0.0847 | -0.0545 | 0.4989 | -1.4016 | 0.6780 | 10.5597 |
| S14 | z | 9.3720 | 6.2310 | 12.5371 | 0.2906 | 1.5695 | 1.2965 |
| S15 | x | 19.2820 | -0.9391 | 3.7428 | -2.4880 | 0.0162 | 1.3750 |
| S15 | y | -1.9845 | -7.8560 | 0.5782 | 1.1203 | -3.7884 | 6.2959 |
| S15 | z | 1.8632 | 14.3206 | -5.4815 | -1.1377 | 2.9282 | -3.3053 |
| S16 | x | -3.1051 | -5.8156 | -0.4195 | 2.7596 | -11.1737 | -1.1300 |
| S16 | y | -9.7210 | -14.5646 | -7.8901 | -2.5242 | -3.6285 | 2.6703 |
| S16 | z | -9.2683 | 1.5116 | -7.9660 | -4.2350 | 0.2609 | -1.6774 |
| S17 | x | 101.8268 | 0.8789 | 0.8494 | 0.0122 | -2.9902 | -9.6796 |
| S17 | y | -9.7961 | -3.7719 | -5.7433 | 5.1690 | -1.3593 | 0.9906 |
| S17 | z | 18.0654 | 7.2855 | 24.9195 | -4.1201 | -0.9267 | -3.9074 |
| S18 | x | -22.0912 | -2.7088 | -3.9097 | 3.7833 | -3.6923 | -1.9052 |
| S18 | y | 3.5547 | 1.8327 | -1.0678 | -0.2676 | 0.6056 | -3.2801 |
| S18 | z | -5.5211 | -7.8696 | -7.5357 | -3.4061 | -2.5142 | 3.3594 |
| S19 | x | -12.3996 | 9.7524 | -1.5788 | 1.3115 | 1.1864 | 0.2880 |
| S19 | y | 1.6685 | 0.2263 | -0.6562 | -1.6839 | 0.8451 | 10.1891 |
| S19 | z | -6.3409 | -8.4354 | -12.8025 | -0.7391 | -1.5290 | 1.1752 |
| S20 | x | -10.8656 | 9.9812 | -3.5903 | 1.1593 | -0.1622 | 0.2876 |
| S20 | y | -0.1499 | -0.2238 | -0.4220 | 0.3700 | 1.0247 | 10.9862 |
| S20 | z | -7.9493 | -6.6170 | -12.7523 | -0.0520 | -2.8863 | 0.6296 |
| S21 | x | -10.6307 | 9.7966 | -4.8564 | -1.6131 | -0.6957 | 0.1486 |
| S21 | y | 0.8825 | 0.7210 | 0.7205 | 0.5902 | -1.1199 | 10.9706 |
| S21 | z | 5.9126 | 5.7563 | 18.7019 | 1.3871 | -2.8346 | -0.9377 |
| S22 | x | -12.3272 | 9.6140 | -4.2003 | -0.4262 | 0.7055 | 0.0107 |
| S22 | y | 0.9097 | 1.2057 | -1.4549 | -1.0733 | -0.1655 | 10.8777 |
| S22 | z | 7.7137 | 6.3307 | 16.8461 | -2.6705 | -2.3564 | -0.5050 |
| S23 | x | -12.8244 | 9.3351 | 3.2923 | 1.1737 | 0.7573 | 0.1240 |
| S23 | y | -0.6736 | -0.2613 | -0.9683 | -0.0516 | 0.7057 | 10.4422 |
| S23 | z | -4.8700 | -5.4323 | -18.7179 | -0.9543 | 1.8836 | 0.4829 |
| S24 | x | -11.0454 | 9.4192 | 1.8435 | -1.3606 | -1.0932 | -0.1349 |
| S24 | y | -0.7582 | 0.1058 | -0.0791 | 1.1868 | -0.5753 | 10.2007 |
| S24 | z | 6.6547 | 9.9114 | 13.6185 | 1.7292 | 1.0548 | -0.5511 |
| Sb1 | x | 2.6863 | -0.3267 | 1.3034 | -0.9914 | 19.8819 | 1.7852 |
| Sb1 | y | -4.6422 | -7.0881 | -6.7951 | -1.1612 | -0.3833 | -2.8767 |
| Sb1 | z | 21.8002 | 4.6062 | 12.7388 | -3.7682 | 0.7401 | 2.8172 |
| Sb2 | x | -98.0417 | -4.1438 | -2.3608 | -1.1676 | 5.6975 | 11.6934 |
| Sb2 | y | -5.0199 | 12.7724 | 1.3480 | 13.6825 | -1.8066 | -4.2818 |
| Sb2 | z | 13.3451 | 24.1680 | 38.7750 | 7.4954 | -2.1495 | -3.6345 |
| Sb3 | x | 98.3100 | 4.3232 | 2.7864 | 1.3233 | -5.7357 | -11.4533 |
| Sb3 | y | 5.9320 | -11.6760 | -0.2544 | -13.0759 | 1.6651 | 4.1718 |
| Sb3 | z | -13.2112 | -23.5785 | -38.4015 | -7.3943 | 2.1806 | 3.6809 |
| Sb4 | x | 132.8621 | 8.9764 | -0.7997 | 0.3884 | 2.7562 | 10.3344 |
| Sb4 | y | -2.3775 | 12.7020 | -0.9615 | 6.8933 | 0.5651 | 0.4461 |
| Sb4 | z | 17.7122 | 20.8540 | 38.7357 | 0.4877 | -0.0948 | -1.7353 |
| Sb5 | x | -131.6321 | -9.4172 | 0.7942 | -0.5079 | -2.6164 | -10.3884 |
| Sb5 | y | 1.8709 | -13.6536 | -0.6896 | -7.1963 | -0.7801 | -0.7225 |
| Sb5 | z | -18.2166 | -21.4789 | -39.8250 | -1.3963 | -0.5795 | 1.9842 |
| Sb6 | x | -2.6968 | 0.4011 | -1.3229 | 1.0377 | -19.9557 | -1.7305 |
| Sb6 | y | 4.6707 | 7.1932 | 6.8877 | 1.0957 | 0.3687 | 2.9071 |
| Sb6 | z | -21.1380 | -3.9565 | -12.2983 | 4.2351 | -1.0467 | -2.8721 |
| W1 | x | 21.9530 | -19.5497 | -1.1840 | -0.5004 | -0.0914 | 0.0423 |
| W1 | y | 0.2166 | 1.1561 | 1.2089 | -0.5353 | 0.0898 | -21.2617 |
| W1 | z | -0.0549 | -0.3086 | -1.9068 | 0.2550 | -0.5886 | 0.7690 |
| W2 | x | 24.7045 | -20.3964 | 2.0354 | 0.0254 | 1.3646 | -0.3461 |
| W2 | y | -1.9649 | -1.0061 | 0.3235 | 1.7524 | 0.7848 | -20.9030 |
| W2 | z | 1.1111 | 0.7246 | 2.8454 | -0.4467 | -0.9629 | -0.3141 |
| W3 | x | 23.4830 | -19.9509 | 1.1730 | -1.1961 | -0.2292 | -0.9598 |
| W3 | y | -1.0174 | -1.7652 | -1.7050 | -1.7875 | -0.8918 | -21.0515 |
| W3 | z | -1.0204 | -1.1498 | -2.8940 | -0.4025 | 0.7613 | -0.7469 |
| W4 | x | 24.7912 | -19.0253 | 1.9901 | -1.1454 | 2.0168 | -0.0857 |
| W4 | y | 0.8596 | -1.6365 | -0.2789 | 0.3329 | -1.6774 | -19.7833 |
| W4 | z | 1.3788 | -0.8789 | 1.3162 | 0.2607 | -0.0455 | 0.2465 |
| W5 | x | 20.7228 | -18.0942 | -1.6632 | 1.3190 | -1.1644 | -0.5017 |
| W5 | y | 0.2514 | -0.6466 | 0.4969 | -0.8804 | 0.4851 | -21.1938 |
| W5 | z | 0.1248 | -0.8267 | 1.7703 | 0.1102 | 2.0567 | -0.2172 |
| W6 | x | 23.6273 | -19.1292 | -1.4182 | 1.0350 | -1.7038 | 0.2267 |
| W6 | y | -0.8184 | 1.8402 | -0.3452 | 1.2301 | 0.7384 | -20.6391 |
| W6 | z | -1.4231 | 1.5409 | -0.5608 | 0.3045 | -0.1983 | -0.1394 |

Summing over the atoms with a mode's eigenvector, over the roots of the masses, gives its Raman tensor, in Å²/√amu. A degenerate mode has one for each partner.

| cm⁻¹ | Symmetry | xx | yy | zz | yz | xz | xy |
| --- | --- | --- | --- | --- | --- | --- | --- |
| 12.1 | A | 0.039 | 0.016 | 0.071 | -0.003 | 0.007 | -0.008 |
| 17.6 | A | -0.005 | -0.019 | -0.013 | -0.004 | -0.016 | -0.020 |
| 22.4 | A | 0.098 | 0.025 | 0.138 | 0.060 | 0.010 | 0.123 |
| 25.6 | A | 0.445 | -0.194 | -0.047 | 0.005 | 0.044 | 0.076 |
| 34.5 | A | -0.026 | 0.043 | 0.025 | 0.015 | 0.047 | -0.005 |
| 37.7 | A | -0.053 | 0.020 | -0.022 | -0.002 | 0.009 | 0.006 |
| 40.8 | A | 2.590 | 0.166 | -0.276 | -0.312 | 0.248 | 0.317 |
| 43.8 | A | 0.305 | 0.070 | -0.007 | -0.022 | 0.020 | -0.004 |
| 46.9 | A | 1.921 | 0.344 | -0.195 | -0.047 | 0.193 | -0.077 |
| 48.2 | A | 0.016 | -0.038 | -0.060 | -0.011 | 0.013 | 0.015 |
| 49.8 | A | -0.064 | 0.041 | 0.041 | 0.028 | 0.016 | 0.006 |
| 53.4 | A | -0.819 | -0.222 | -0.211 | 0.138 | -0.037 | 0.021 |
| 57.3 | A | -0.131 | 1.209 | 1.911 | 0.454 | -0.310 | -0.222 |
| 61.4 | A | -0.525 | 1.674 | 0.283 | 0.187 | -0.532 | 0.030 |
| 63.1 | A | -0.162 | 0.453 | 0.177 | 0.067 | -0.140 | 0.014 |
| 64.7 | A | 2.943 | 0.581 | -0.745 | 0.329 | -0.758 | -0.069 |
| 67.6 | A | 0.115 | -0.122 | -0.124 | -0.013 | 0.015 | -0.003 |
| 73.2 | A | 0.040 | -0.047 | 0.060 | -0.012 | -0.032 | 0.007 |
| 77.7 | A | 1.369 | 1.083 | -0.244 | 0.389 | -0.030 | -0.267 |
| 81.6 | A | 0.813 | -0.020 | -0.354 | 0.050 | -0.105 | 0.140 |
| 82.1 | A | -2.085 | 0.239 | 1.209 | -0.063 | 0.322 | -0.395 |
| 85.2 | A | -4.368 | -0.006 | 1.136 | -0.041 | 0.392 | 0.212 |
| 89.8 | A | 0.138 | -0.007 | -0.038 | -0.001 | -0.015 | -0.035 |
| 93.7 | A | 1.780 | -0.245 | -0.534 | -0.421 | -0.180 | -0.406 |
| 94.5 | A | -0.008 | -0.034 | -0.025 | -0.012 | -0.014 | 0.005 |
| 96.5 | A | 0.036 | -0.060 | -0.196 | -0.074 | 0.002 | -0.043 |
| 96.7 | A | 0.043 | 0.471 | 0.440 | -0.135 | -0.019 | -0.091 |
| 100.0 | A | -0.980 | 0.197 | -0.059 | -0.361 | -0.105 | -0.214 |
| 102.7 | A | -0.269 | 0.024 | 0.078 | -0.019 | 0.013 | 0.068 |
| 103.9 | A | -4.015 | 0.049 | 0.605 | -0.515 | 0.275 | 0.870 |
| 106.4 | A | -0.045 | 0.027 | -0.083 | -0.012 | 0.006 | 0.012 |
| 119.3 | A | 0.006 | -0.149 | -0.064 | -0.055 | 0.025 | 0.006 |
| 119.6 | A | 0.874 | 0.041 | -0.090 | -0.126 | 0.011 | 0.070 |
| 123.0 | A | -8.461 | -0.412 | 1.502 | 0.614 | -1.036 | -0.533 |
| 125.4 | A | -0.011 | -0.017 | 0.009 | -0.014 | 0.006 | 0.065 |
| 128.4 | A | -0.497 | -0.239 | -0.235 | 0.008 | -0.022 | 0.051 |
| 131.0 | A | 2.345 | 1.669 | 2.009 | 0.965 | -0.127 | -1.040 |
| 132.8 | A | -2.447 | -0.386 | -0.223 | -0.424 | -0.130 | -0.093 |
| 134.3 | A | 2.366 | -1.363 | -1.591 | -0.142 | 0.455 | 1.360 |
| 139.3 | A | 0.205 | 0.114 | 0.048 | 0.103 | -0.033 | 0.089 |
| 141.0 | A | 0.624 | 0.931 | 0.811 | 1.006 | -0.445 | 0.277 |
| 144.3 | A | -0.628 | -0.220 | 0.074 | -0.214 | -0.581 | -0.103 |
| 144.9 | A | 0.048 | -0.020 | 0.076 | -0.040 | -0.008 | -0.035 |
| 146.4 | A | -0.183 | 0.092 | 0.159 | 0.270 | -0.054 | -0.064 |
| 153.7 | A | 0.046 | 0.012 | 0.387 | 0.057 | -0.048 | 0.007 |
| 153.9 | A | 0.044 | -0.036 | 0.012 | 0.081 | -0.001 | -0.068 |
| 154.3 | A | 0.090 | 0.090 | 0.660 | 0.181 | -0.160 | -0.013 |
| 154.7 | A | -0.070 | 0.106 | 0.273 | 0.204 | -0.051 | -0.076 |
| 156.6 | A | -0.060 | -0.028 | 0.018 | 0.023 | -0.008 | 0.058 |
| 158.6 | A | -2.448 | -1.379 | 0.778 | 0.519 | 0.043 | 1.101 |
| 176.2 | A | 0.252 | -0.017 | 0.178 | 0.019 | 0.036 | 0.045 |
| 184.5 | A | 0.395 | 0.163 | 0.091 | 0.043 | 0.080 | 0.061 |
| 187.4 | A | -0.558 | 0.052 | -0.044 | 0.131 | 0.072 | -0.097 |
| 187.6 | A | 0.415 | 0.119 | -0.031 | 0.023 | 0.085 | 0.082 |
| 191.1 | A | 8.164 | 2.079 | 0.577 | 0.664 | 1.360 | 1.078 |
| 195.6 | A | -0.549 | -0.011 | 0.007 | -0.028 | -0.006 | -0.092 |
| 214.3 | A | -13.999 | 1.863 | 1.524 | -0.359 | 3.084 | -0.880 |
| 216.0 | A | 0.217 | 0.086 | -0.055 | 0.026 | 0.009 | -0.008 |
| 221.9 | A | -9.909 | 0.231 | -0.098 | -0.878 | 0.792 | -0.347 |
| 226.9 | A | 0.185 | 0.046 | -0.003 | 0.021 | 0.018 | -0.020 |
| 230.2 | A | -7.625 | -0.891 | 0.528 | 0.016 | 0.405 | -0.649 |
| 230.6 | A | -14.154 | -0.617 | -0.084 | 0.515 | -0.274 | 0.286 |
| 230.8 | A | 35.316 | 1.491 | 0.252 | -1.124 | 0.663 | -0.739 |
| 268.2 | A | 0.115 | -0.025 | 0.053 | -0.036 | 0.021 | 0.050 |
| 272.9 | A | -2.095 | 0.221 | -1.283 | 0.577 | -0.271 | -0.707 |
| 283.1 | A | -0.254 | 0.021 | -0.309 | -0.019 | -0.027 | -0.005 |
| 289.3 | A | -3.594 | -1.175 | -3.030 | -0.771 | 0.277 | 0.391 |
| 295.8 | A | -0.063 | -0.078 | 0.271 | 0.113 | -0.179 | -0.230 |
| 297.7 | A | 0.832 | 0.393 | 0.850 | 0.534 | 0.016 | -0.472 |
| 298.8 | A | -0.093 | -0.206 | -0.858 | -0.340 | 0.193 | 0.725 |
| 299.4 | A | -1.915 | -1.855 | -4.398 | -1.950 | 0.772 | 3.251 |
| 303.1 | A | -0.485 | -0.429 | -0.336 | -0.221 | -0.050 | -0.090 |
| 304.4 | A | 14.474 | 5.427 | 6.767 | 2.174 | 0.294 | 1.622 |
| 310.9 | A | 0.681 | 0.745 | 6.326 | -1.402 | -0.182 | -0.235 |
| 312.2 | A | 0.447 | 0.359 | 2.809 | -0.594 | 0.021 | -0.074 |
| 318.5 | A | -0.154 | 0.091 | 0.517 | 0.172 | -0.040 | -0.129 |
| 318.8 | A | 0.084 | -0.180 | -0.301 | -0.040 | 0.072 | 0.042 |
| 325.5 | A | 0.060 | 0.008 | -0.011 | -0.032 | 0.008 | 0.007 |
| 335.7 | A | -0.128 | 0.644 | -0.203 | -0.049 | 0.339 | -0.719 |
| 337.3 | A | 0.507 | -0.272 | 0.105 | -0.028 | 0.109 | -0.186 |
| 344.8 | A | -0.164 | 0.262 | 0.557 | 0.562 | 0.040 | 0.089 |
| 347.1 | A | -0.311 | 0.433 | 0.631 | 0.524 | -0.150 | -0.044 |
| 349.2 | A | 0.086 | -0.262 | -0.138 | -0.071 | -0.041 | 0.077 |
| 349.6 | A | -0.310 | 0.040 | -0.244 | -0.097 | -0.076 | -0.623 |
| 349.8 | A | 0.247 | -0.196 | 0.050 | 0.131 | -0.092 | -0.631 |
| 351.0 | A | -0.569 | 0.246 | -0.148 | 0.280 | -0.115 | 0.144 |
| 355.3 | A | -7.406 | 6.437 | 0.149 | 0.001 | 0.138 | 1.072 |
| 356.8 | A | 2.375 | -1.989 | -0.011 | 0.136 | 0.401 | -0.779 |
| 357.2 | A | 0.849 | -0.578 | 0.423 | -0.599 | -0.079 | 1.261 |
| 358.3 | A | -1.709 | 1.694 | 0.851 | -0.107 | -0.066 | -5.802 |
| 358.9 | A | -0.655 | 0.128 | -1.913 | -0.196 | -0.078 | 0.269 |
| 359.2 | A | -0.188 | 0.942 | 0.889 | 0.046 | 0.048 | 3.301 |
| 359.4 | A | 0.137 | -0.220 | -0.409 | -0.161 | -0.078 | -2.217 |
| 360.9 | A | 0.021 | -0.336 | -0.637 | -0.097 | 0.045 | 0.237 |
| 361.5 | A | 3.715 | 1.668 | 5.152 | -1.516 | 0.078 | -0.690 |
| 361.7 | A | 0.246 | 0.121 | 0.662 | -0.251 | -0.036 | -0.002 |
| 364.5 | A | 0.040 | 0.383 | 0.019 | -0.173 | -0.036 | 0.361 |
| 365.6 | A | -0.362 | -0.161 | -0.020 | -0.107 | 0.217 | -0.190 |
| 367.3 | A | -0.242 | -0.049 | 0.047 | -0.340 | 0.240 | 0.192 |
| 368.2 | A | -0.180 | -0.060 | -0.151 | 0.205 | 0.198 | -0.712 |
| 374.7 | A | 0.466 | -0.088 | -0.198 | -0.062 | -0.546 | 0.119 |
| 375.6 | A | -0.031 | 0.049 | 0.199 | 0.219 | -0.006 | -0.053 |
| 386.3 | A | -0.176 | 0.103 | 0.046 | -0.096 | -0.013 | -0.321 |
| 387.0 | A | 0.077 | -0.251 | -0.115 | 0.487 | 0.393 | -0.069 |
| 394.6 | A | 0.146 | -0.145 | -0.051 | -0.221 | 0.036 | 0.067 |
| 397.1 | A | 0.050 | 0.502 | -0.773 | 0.427 | 0.930 | 0.245 |
| 406.2 | A | 5.428 | 1.135 | 0.527 | -0.789 | 0.733 | -0.137 |
| 408.0 | A | 4.880 | 1.021 | 0.568 | -0.628 | 0.675 | -0.092 |
| 409.6 | A | 0.509 | 0.010 | -0.225 | -0.117 | 0.123 | -0.124 |
| 412.0 | A | 1.411 | 0.545 | -0.198 | -0.250 | 0.011 | -0.065 |
| 414.5 | A | -0.017 | 0.087 | 0.192 | -0.045 | 0.026 | -0.028 |
| 423.4 | A | 4.596 | 3.975 | 9.422 | 0.309 | 0.096 | 0.020 |
| 440.9 | A | 0.070 | 0.143 | 0.045 | 0.022 | -0.014 | 0.009 |
| 469.0 | A | 0.000 | -0.028 | 0.010 | 0.033 | -0.117 | 0.025 |
| 477.1 | A | -1.718 | 2.690 | -1.488 | -0.287 | 0.231 | -1.344 |
| 479.0 | A | 1.715 | -2.747 | 1.336 | 0.288 | -0.064 | 1.362 |
| 486.2 | A | -1.281 | -1.358 | -0.997 | 0.391 | -3.607 | 0.384 |
| 491.9 | A | -0.156 | 0.604 | -0.025 | 1.000 | -0.173 | -0.136 |
| 493.2 | A | 0.054 | -0.720 | -0.222 | -1.218 | 0.244 | 0.212 |
| 516.3 | A | -4.262 | -1.894 | -4.442 | 0.807 | 0.662 | -0.181 |
| 518.1 | A | -0.284 | -0.169 | -0.269 | -0.015 | 0.045 | -0.004 |
| 553.4 | A | 2.565 | 2.592 | 2.730 | -0.482 | 0.545 | 0.353 |
| 577.4 | A | 0.125 | 0.091 | 0.105 | 0.031 | -0.008 | 0.006 |

## The lines of a powder

A powder sees only a tensor's mean a and its anisotropy γ, summed in squares over any partners. The activity, here for each primitive cell, is 45a² + 7γ², and the depolarisation ratio is 3γ²/(45a² + 4γ²), which is 0.75 unless the mode keeps the whole symmetry. For the strongest line, at 231 cm⁻¹ (A), a² = 152.5977 and γ² = 1194.3194 Å⁴/amu, so 45a² + 7γ² = 15227.13. A line's area is the activity times (ν₀ − ν)⁴ (n + 1)/ν, where ν₀ is the laser's 18,797 cm⁻¹ and n is the mode's occupation, here 0.494 at 300 K. These modes include polar ones. Light that is sent straight back makes a wave along its own path, whose field mixes those modes and moves some of their scattering to other frequencies. So the waves were found for 300 directions, and each one's scattering was shared among the modes that it is made of, with a weight of 1/(1 + (Δ/15 cm⁻¹)⁴) for its distance Δ from each. That usually lowers a polar line's activity, and mixing can raise it. The depolarisation ratios are those of the plain tensors. For this line the activity that is seen becomes 14092.48. As the share of the light that is sent straight back, this line's is 6947 × 10⁻⁹ per cm and steradian.

| cm⁻¹ | Symmetry | a² | γ² | Activity (Å⁴/amu) | Activity seen | Depolarisation | Area (strongest = 100) | Kinetic energy and motion |
| --- | --- | --- | --- | --- | --- | --- | --- | --- |
| 12.1 | A | 0.0018 | 0.0027 | 0.0980 | 0.0982 | 0.09 | 0.2 | Sb 34%, W 33%, S 28% |
| 17.6 | A | 0.0002 | 0.0022 | 0.0223 | 0.0225 | 0.42 | 0.0 | Sb 37%, W 32%, S 24% |
| 22.4 | A | 0.0076 | 0.0660 | 0.802 | 0.802 | 0.33 | 0.4 | Sb 62%, S 33% |
| 25.6 | A | 0.0046 | 0.359 | 2.72 | 2.72 | 0.66 | 1.1 | Sb 54%, S 44% |
| 34.5 | A | 0.0002 | 0.0114 | 0.0885 | 0.0888 | 0.63 | 0.0 | Sb 41%, W 30%, S 20% |
| 37.7 | A | 0.0003 | 0.0044 | 0.0460 | 0.0439 | 0.40 | 0.0 | Sb 65%, S 21% |
| 40.8 | A | 0.683 | 7.92 | 86.2 | 86.1 | 0.38 | 13.5 | Sb 48%, S 46% |
| 43.8 | A | 0.0151 | 0.0815 | 1.25 | 1.26 | 0.24 | 0.2 | Sb 51%, S 41% |
| 46.9 | A | 0.476 | 3.76 | 47.8 | 47.7 | 0.31 | 5.8 | S 61%, Sb 36% |
| 48.2 | A | 0.0008 | 0.0061 | 0.0768 | 0.111 | 0.31 | 0.0 | Sb 47%, F 34%, S 18%; shifts SbF₃ groups |
| 49.8 | A | 0 | 0.0142 | 0.102 | 0.139 | 0.73 | 0.0 | S 73%, Sb 21% |
| 53.4 | A | 0.174 | 0.425 | 10.8 | 10.8 | 0.13 | 1.0 | F 69%, Sb 23% |
| 57.3 | A | 0.992 | 4.28 | 74.6 | 74.6 | 0.21 | 6.2 | Sb 47%, S 46% |
| 61.4 | A | 0.228 | 4.67 | 42.9 | 43.4 | 0.48 | 3.2 | S 48%, Sb 44% |
| 63.1 | A | 0.0243 | 0.358 | 3.60 | 3.27 | 0.43 | 0.2 | F 45%, Sb 30%, S 24% |
| 64.7 | A | 0.858 | 12.5 | 126 | 126 | 0.42 | 8.3 | F 63%, Sb 30% |
| 67.6 | A | 0.0019 | 0.0576 | 0.489 | 0.432 | 0.55 | 0.0 | Sb 40%, F 37%, S 23% |
| 73.2 | A | 0.0003 | 0.0133 | 0.107 | 0.120 | 0.59 | 0.0 | S 51%, Sb 39% |
| 77.7 | A | 0.542 | 2.89 | 44.6 | 44.6 | 0.24 | 2.1 | Sb 42%, S 39%, F 18% |
| 81.6 | A | 0.0214 | 1.18 | 9.25 | 24.5 | 0.62 | 1.0 | S 55%, F 25%, Sb 19% |
| 82.1 | A | 0.0451 | 9.39 | 67.7 | 52.4 | 0.71 | 2.2 | S 59%, Sb 25%, F 16% |
| 85.2 | A | 1.16 | 25.9 | 234 | 234 | 0.50 | 9.2 | Sb 59%, S 37% |
| 89.8 | A | 0.0010 | 0.0310 | 0.261 | 0.290 | 0.55 | 0.0 | Sb 53%, S 43% |
| 93.7 | A | 0.111 | 5.89 | 46.3 | 46.2 | 0.62 | 1.5 | Sb 64%, F 30%; shifts SbF₃ groups |
| 94.5 | A | 0.0005 | 0.0016 | 0.0337 | 0.115 | 0.17 | 0.0 | F 45%, Sb 29%, S 17% |
| 96.5 | A | 0.0054 | 0.0627 | 0.680 | 1.20 | 0.38 | 0.0 | W 62%, S 28% |
| 96.7 | A | 0.101 | 0.251 | 6.31 | 5.83 | 0.14 | 0.2 | W 67%, S 29% |
| 100.0 | A | 0.0786 | 1.71 | 15.5 | 15.4 | 0.49 | 0.5 | Sb 52%, S 42% |
| 102.7 | A | 0.0031 | 0.120 | 0.979 | 3.91 | 0.58 | 0.1 | Sb 68%, F 16%, S 15% |
| 103.9 | A | 1.26 | 22.4 | 213 | 210 | 0.46 | 5.8 | Sb 50%, S 48% |
| 106.4 | A | 0.0011 | 0.0104 | 0.124 | 0.169 | 0.34 | 0.0 | S 73%, Sb 24% |
| 119.3 | A | 0.0047 | 0.0291 | 0.417 | 0.429 | 0.27 | 0.0 | W 75%, S 24% |
| 119.6 | A | 0.0757 | 0.884 | 9.59 | 9.52 | 0.38 | 0.2 | W 76%, S 24% |
| 123.0 | A | 6.04 | 89.1 | 895 | 894 | 0.43 | 18.3 | S 69%, Sb 22% |
| 125.4 | A | 0 | 0.0140 | 0.0997 | 0.499 | 0.73 | 0.0 | S 74%, Sb 24% |
| 128.4 | A | 0.105 | 0.0772 | 5.25 | 13.6 | 0.05 | 0.3 | S 76% |
| 131.0 | A | 4.03 | 6.43 | 226 | 217 | 0.09 | 4.0 | S 62%, W 17% |
| 132.8 | A | 1.04 | 5.23 | 83.3 | 83.1 | 0.23 | 1.5 | W 50%, S 36% |
| 134.3 | A | 0.0384 | 21.0 | 149 | 149 | 0.73 | 2.6 | S 44%, F 25%, Sb 20% |
| 139.3 | A | 0.0149 | 0.0776 | 1.21 | 1.90 | 0.24 | 0.0 | S 67%, F 18% |
| 141.0 | A | 0.622 | 3.93 | 55.5 | 54.9 | 0.27 | 0.9 | S 40%, F 31%, Sb 29% |
| 144.3 | A | 0.0666 | 1.55 | 13.9 | 13.9 | 0.51 | 0.2 | W 90% |
| 144.9 | A | 0.0012 | 0.0159 | 0.166 | 0.166 | 0.40 | 0.0 | W 90% |
| 146.4 | A | 0.0005 | 0.339 | 2.39 | 2.39 | 0.74 | 0.0 | W 80%, S 19% |
| 153.7 | A | 0.0220 | 0.146 | 2.01 | 2.01 | 0.28 | 0.0 | W 85% |
| 153.9 | A | 0 | 0.0385 | 0.272 | 0.276 | 0.74 | 0.0 | W 85% |
| 154.3 | A | 0.0783 | 0.501 | 7.03 | 7.02 | 0.27 | 0.1 | W 84%, S 16% |
| 154.7 | A | 0.0107 | 0.239 | 2.15 | 2.16 | 0.50 | 0.0 | W 82%, S 17% |
| 156.6 | A | 0.0006 | 0.0165 | 0.140 | 0.290 | 0.54 | 0.0 | F 45%, S 43% |
| 158.6 | A | 1.03 | 12.6 | 134 | 134 | 0.39 | 1.8 | S 49%, F 42% |
| 176.2 | A | 0.0189 | 0.0690 | 1.34 | 1.34 | 0.18 | 0.0 | W 90% |
| 184.5 | A | 0.0469 | 0.111 | 2.89 | 2.90 | 0.13 | 0.0 | S 64%, F 33% |
| 187.4 | A | 0.0337 | 0.418 | 4.44 | 4.42 | 0.39 | 0.0 | W 83%, S 17% |
| 187.6 | A | 0.0281 | 0.198 | 2.65 | 2.64 | 0.29 | 0.0 | W 84%, S 16% |
| 191.1 | A | 13.0 | 58.8 | 997 | 997 | 0.21 | 9.6 | S 88%; bends S₄ groups |
| 195.6 | A | 0.0340 | 0.327 | 3.82 | 3.56 | 0.35 | 0.0 | F 52%, S 41%; bends SbF₃ groups |
| 214.3 | A | 12.5 | 278 | 2506 | 2503 | 0.50 | 20.0 | S 77%, F 15%; bends S₄ groups |
| 216.0 | A | 0.0068 | 0.0579 | 0.712 | 1.61 | 0.32 | 0.0 | S 80%; bends S₄ groups |
| 221.9 | A | 10.6 | 104 | 1207 | 1206 | 0.35 | 9.1 | F 84%; bends SbF₃ groups |
| 226.9 | A | 0.0058 | 0.0319 | 0.485 | 20.9 | 0.25 | 0.2 | F 85%; bends SbF₃ groups |
| 230.2 | A | 7.09 | 58.7 | 730 | 751 | 0.32 | 5.4 | F 82%, S 15%; bends SbF₃ groups |
| 230.6 | A | 24.5 | 192 | 2448 | 3516 | 0.31 | 25.0 | S 79%, Sb 18%; stretches Sb–S |
| 230.8 | A | 153 | 1194 | 15227 | 14092 | 0.31 | 100.0 | S 73%, Sb 18%; stretches Sb–S |
| 268.2 | A | 0.0023 | 0.0274 | 0.294 | 7.22 | 0.39 | 0.0 | F 80%, Sb 16%; bends SbF₃ groups |
| 272.9 | A | 1.11 | 6.86 | 97.9 | 90.6 | 0.27 | 0.5 | F 47%, S 41% |
| 283.1 | A | 0.0326 | 0.0970 | 2.15 | 21.5 | 0.16 | 0.1 | S 82%; stretches Sb–S |
| 289.3 | A | 6.76 | 7.28 | 355 | 335 | 0.07 | 1.7 | S 53%, F 38% |
| 295.8 | A | 0.0019 | 0.410 | 2.95 | 2.95 | 0.71 | 0.0 | S 100%; stretches W–S |
| 297.7 | A | 0.479 | 1.72 | 33.6 | 33.5 | 0.18 | 0.2 | S 99%; stretches W–S |
| 298.8 | A | 0.149 | 2.55 | 24.5 | 170 | 0.45 | 0.8 | S 89%; stretches Sb–S |
| 299.4 | A | 7.41 | 51.2 | 692 | 543 | 0.29 | 2.6 | S 88%; stretches Sb–S |
| 303.1 | A | 0.174 | 0.196 | 9.18 | 13.5 | 0.07 | 0.1 | S 89%; stretches Sb–S |
| 304.4 | A | 79.0 | 93.9 | 4213 | 4208 | 0.07 | 19.4 | S 83%; stretches Sb–S |
| 310.9 | A | 6.68 | 37.7 | 564 | 603 | 0.25 | 2.7 | S 83%, Sb 17%; stretches Sb–S |
| 312.2 | A | 1.45 | 6.88 | 113 | 74.5 | 0.22 | 0.3 | S 82%, Sb 17%; stretches Sb–S |
| 318.5 | A | 0.0229 | 0.489 | 4.45 | 4.43 | 0.49 | 0.0 | S 99%; stretches W–S |
| 318.8 | A | 0.0175 | 0.142 | 1.78 | 1.86 | 0.31 | 0.0 | S 99%; stretches W–S |
| 325.5 | A | 0.0004 | 0.0074 | 0.0676 | 0.0709 | 0.49 | 0.0 | S 100%; stretches W–S |
| 335.7 | A | 0.0109 | 2.56 | 18.4 | 18.4 | 0.72 | 0.1 | S 100%; stretches W–S |
| 337.3 | A | 0.0128 | 0.597 | 4.76 | 4.70 | 0.60 | 0.0 | S 100%; stretches W–S |
| 344.8 | A | 0.0477 | 1.37 | 11.7 | 11.7 | 0.54 | 0.0 | S 78%, W 22%; stretches W–S |
| 347.1 | A | 0.0629 | 1.64 | 14.3 | 14.3 | 0.52 | 0.1 | S 95%; stretches W–S |
| 349.2 | A | 0.0110 | 0.131 | 1.41 | 1.40 | 0.39 | 0.0 | S 93%; stretches W–S |
| 349.6 | A | 0.0294 | 1.32 | 10.5 | 10.3 | 0.60 | 0.0 | S 91%; stretches W–S |
| 349.8 | A | 0.0011 | 1.42 | 9.98 | 9.93 | 0.74 | 0.0 | S 84%, W 15%; stretches W–S |
| 351.0 | A | 0.0247 | 0.837 | 6.97 | 6.94 | 0.56 | 0.0 | S 81%, W 19%; stretches W–S |
| 355.3 | A | 0.0746 | 148 | 1037 | 1030 | 0.75 | 3.8 | S 77%, W 23%; stretches W–S |
| 356.8 | A | 0.0156 | 16.7 | 117 | 120 | 0.74 | 0.4 | S 96%; stretches W–S |
| 357.2 | A | 0.0535 | 7.47 | 54.7 | 51.3 | 0.69 | 0.2 | S 98%; stretches W–S |
| 358.3 | A | 0.0776 | 110 | 777 | 742 | 0.74 | 2.7 | S 79%, W 21%; stretches W–S |
| 358.9 | A | 0.661 | 3.53 | 54.5 | 54.3 | 0.24 | 0.2 | S 87%; stretches W–S |
| 359.2 | A | 0.300 | 33.9 | 251 | 280 | 0.68 | 1.0 | S 83%; stretches W–S |
| 359.4 | A | 0.0269 | 15.1 | 107 | 160 | 0.74 | 0.6 | S 83%; stretches Sb–S and W–S |
| 360.9 | A | 0.101 | 0.528 | 8.23 | 11.4 | 0.24 | 0.0 | S 95%; stretches W–S |
| 361.5 | A | 12.3 | 17.5 | 678 | 627 | 0.08 | 2.2 | S 82%, Sb 17%; stretches Sb–S |
| 361.7 | A | 0.118 | 0.433 | 8.32 | 14.2 | 0.18 | 0.1 | S 95%; stretches W–S |
| 364.5 | A | 0.0217 | 0.610 | 5.24 | 5.25 | 0.54 | 0.0 | S 97%; stretches W–S |
| 365.6 | A | 0.0327 | 0.372 | 4.08 | 4.12 | 0.38 | 0.0 | S 95%; stretches W–S |
| 367.3 | A | 0.0066 | 0.695 | 5.16 | 5.25 | 0.68 | 0.0 | S 85%, W 15%; stretches W–S |
| 368.2 | A | 0.0170 | 1.78 | 13.2 | 13.6 | 0.68 | 0.0 | S 85%; stretches W–S |
| 374.7 | A | 0.0036 | 1.33 | 9.47 | 9.52 | 0.73 | 0.0 | S 98%; stretches W–S |
| 375.6 | A | 0.0052 | 0.193 | 1.59 | 1.59 | 0.57 | 0.0 | S 85%, W 15%; stretches W–S |
| 386.3 | A | 0.0001 | 0.403 | 2.82 | 2.85 | 0.75 | 0.0 | S 77%, W 23%; stretches W–S |
| 387.0 | A | 0.0093 | 1.27 | 9.30 | 9.32 | 0.69 | 0.0 | S 79%, W 21%; stretches W–S |
| 394.6 | A | 0.0003 | 0.230 | 1.62 | 1.63 | 0.74 | 0.0 | S 90%; stretches W–S |
| 397.1 | A | 0.0054 | 4.57 | 32.3 | 32.3 | 0.74 | 0.1 | S 90%; stretches W–S |
| 406.2 | A | 5.59 | 24.9 | 426 | 426 | 0.21 | 1.3 | S 99%; stretches S–S |
| 408.0 | A | 4.65 | 19.4 | 345 | 345 | 0.20 | 1.0 | S 99%; stretches S–S |
| 409.6 | A | 0.0096 | 0.553 | 4.30 | 4.27 | 0.63 | 0.0 | S 92%; stretches W–S |
| 412.0 | A | 0.344 | 2.15 | 30.5 | 30.4 | 0.27 | 0.1 | S 92%; stretches W–S |
| 414.5 | A | 0.0077 | 0.0431 | 0.646 | 0.648 | 0.25 | 0.0 | S 92%; stretches W–S |
| 423.4 | A | 36.0 | 27.0 | 1808 | 1808 | 0.05 | 5.2 | S 100%; stretches W–S |
| 440.9 | A | 0.0074 | 0.0102 | 0.403 | 0.402 | 0.08 | 0.0 | S 75%, W 25%; stretches W–S |
| 469.0 | A | 0 | 0.0471 | 0.331 | 2.40 | 0.74 | 0.0 | F 87%; stretches Sb–F out of phase |
| 477.1 | A | 0.0296 | 24.3 | 171 | 193 | 0.74 | 0.5 | S 95%; stretches S–S |
| 479.0 | A | 0.0102 | 24.2 | 170 | 146 | 0.75 | 0.4 | S 94%; stretches S–S |
| 486.2 | A | 1.47 | 40.0 | 346 | 346 | 0.53 | 0.8 | F 81%; stretches Sb–F out of phase |
| 491.9 | A | 0.0199 | 3.64 | 26.4 | 27.3 | 0.71 | 0.1 | S 100%; stretches S–S |
| 493.2 | A | 0.0876 | 5.23 | 40.5 | 39.7 | 0.63 | 0.1 | S 99%; stretches S–S |
| 516.3 | A | 12.5 | 9.43 | 628 | 628 | 0.05 | 1.4 | F 86%; stretches Sb–F |
| 518.1 | A | 0.0578 | 0.0186 | 2.73 | 1.84 | 0.02 | 0.0 | F 86%; stretches Sb–F out of phase |
| 553.4 | A | 6.91 | 1.99 | 325 | 325 | 0.02 | 0.6 | F 86%; stretches Sb–F |
| 577.4 | A | 0.0115 | 0.0041 | 0.546 | 0.514 | 0.02 | 0.0 | F 85%; stretches Sb–F symmetrically |

The Raman tensors are static ones, which hold for a laser well below the crystal's electronic transitions. On its k-mesh, r²SCAN+rVV10 gives a gap of 1.79 eV and a smallest direct gap of 1.85 eV. The r²SCAN run for the field gives a gap of 1.79 eV on its own mesh. The laser's 2.33 eV is above every gap calculated here, so the crystal is likely to absorb the light and scatter it resonantly.

These gaps are only a guide to where absorption starts, since semilocal functionals tend to make gaps too small, a k-mesh can miss the band edges, and excitons are left out. The modes' frequencies and symmetries don't depend on the laser, but the strengths are those of scattering far from resonance, and a spectrum measured with this laser may have different ones.

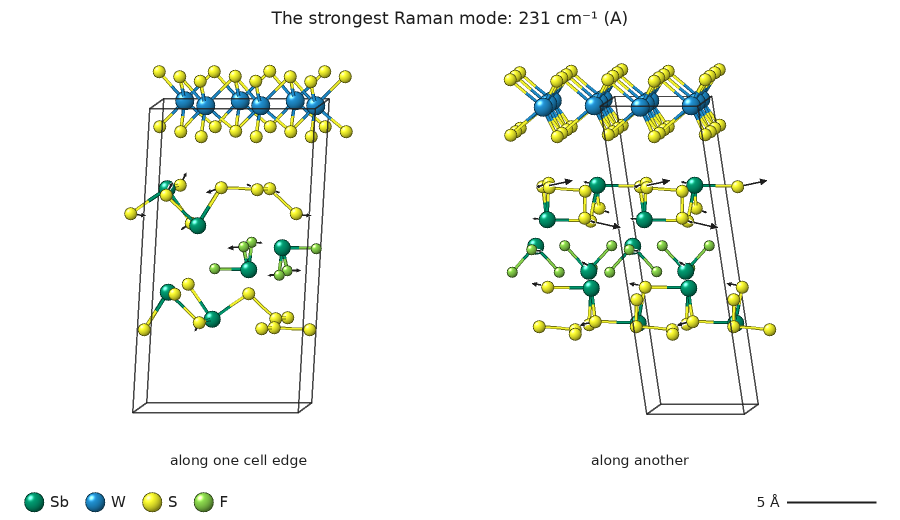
The strongest Raman mode of polymorph S2 of SbWS4F, at 231 cm⁻¹ (A). Its kinetic energy and motion: S 73%, Sb 18%; stretches Sb–S. The arrows give the atoms' displacements, much enlarged and seen along two edges of the cell. Those under 15% of the largest are left out.

With each line a Lorentzian of 6 cm⁻¹, an assumed width, the spectrum's peaks are as follows, in % of the tallest.

| cm⁻¹ | Height |
| --- | --- |
| 26 | 1.6 |
| 41 | 11.8 |
| 46 | 7.6 |
| 58 | 7.7 |
| 64 | 9.1 |
| 85 | 9.2 |
| 93 | 3.1 |
| 104 | 5.6 |
| 123 | 15.0 |
| 131 | 7.0 |
| 158 | 2.0 |
| 191 | 8.3 |
| 214 | 19.6 |
| 231 | 100.0 |
| 273 | 1.2 |
| 290 | 2.5 |
| 304 | 16.1 |
| 336 | 0.5 |
| 358 | 6.1 |
| 386 | 0.3 |
| 407 | 1.9 |
| 424 | 4.1 |
| 478 | 0.7 |
| 486 | 0.8 |
| 516 | 1.1 |
| 554 | 0.5 |

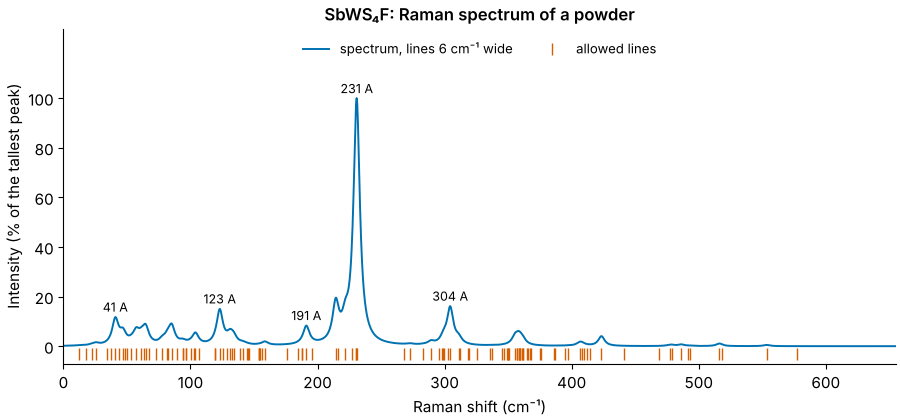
The Stokes Raman spectrum of a powder of polymorph S2 of SbWS4F, for a laser at 532 nm and 300 K, with resonance left out, with an assumed width of 6 cm⁻¹. The ticks mark every real line that symmetry allows.

## Error bars

The program's bound of 10.8 Å² is 8% of the largest slope, 134 Å². An area goes as a slope's square, so the strongest lines' areas are within about 17%, and weak lines' less well.

The error bars are numerical, and rounded up. They leave out the functional's own error, which is usually the larger, and all effects of temperature.

```
Our DFT code, r²SCAN, the Raman tensors by third-order perturbation theory: 42 atoms (P1 at rest), 4×3×2 k-points, 500 eV, 24.6 min on one NVIDIA GB200 GPU
```

## Limits

The polarisability is the static one. Widths are assumed, and overtones and longitudinal lines are left out.
